# Raman spectra of a single crystal: Ba2Ge3Br16, polymorph S1

The nominal charges in Ba2Ge3Br16 are Ba +2, Ge +4 and Br -1.

The modes are from r²SCAN+rVV10, and the response to a field from r²SCAN, in our DFT code.

A single crystal shows a mode's Raman tensor entry by entry. With the laser polarised along i and the analyser along j, a line's area goes as the square of the entry ij, summed over a degenerate mode's partners, times (ν₀ − ν)⁴ (n + 1)/ν, as in a powder. The tensors are those calculated for the Raman spectrum, in the Cartesian axes of the relaxed cell, and are printed in its log.

The largest area is that of the mode at 222 cm⁻¹ (A) in the geometry zz, where the squared entry is 52.9656 Å⁴/amu. With that as 100, at 532 nm and 300 K, the areas are:

| cm⁻¹ | Symmetry | xx | yy | zz | yz | xz | xy |
| --- | --- | --- | --- | --- | --- | --- | --- |
| 11.5 | A | 0.1 | 0.0 | 0.3 | 11.0 | 0.7 | 0.2 |
| 14.2 | A | 0.5 | 0.0 | 0.5 | 24.6 | 1.2 | 0.4 |
| 18.1 | A | 20.6 | 0.1 | 21.4 | 4.1 | 0.6 | 0.0 |
| 20.6 | A | 3.6 | 0.0 | 2.9 | 1.3 | 0.1 | 0.0 |
| 24.6 | A | 0.2 | 0.0 | 0.2 | 1.2 | 0.0 | 0.0 |
| 25.2 | A | 0.3 | 0.3 | 0.0 | 0.0 | 15.2 | 0.0 |
| 26.4 | A | 1.2 | 1.0 | 0.0 | 0.0 | 10.8 | 0.0 |
| 26.9 | A | 0.3 | 0.0 | 0.0 | 0.1 | 0.2 | 0.0 |
| 27.1 | A | 0.0 | 0.0 | 0.0 | 0.0 | 0.0 | 0.0 |
| 27.7 | A | 2.2 | 1.0 | 0.0 | 0.1 | 2.8 | 0.0 |
| 28.7 | A | 0.4 | 0.0 | 0.0 | 0.5 | 0.4 | 0.0 |
| 29.7 | A | 0.0 | 0.0 | 0.5 | 0.3 | 2.3 | 0.0 |
| 31.2 | A | 3.6 | 0.7 | 1.0 | 0.0 | 0.2 | 0.4 |
| 31.3 | A | 24.9 | 2.2 | 8.6 | 0.1 | 7.1 | 0.0 |
| 31.7 | A | 1.1 | 0.8 | 0.3 | 0.0 | 1.2 | 0.0 |
| 32.5 | A | 0.3 | 0.0 | 0.1 | 0.1 | 0.2 | 0.0 |
| 33.1 | A | 0.6 | 0.9 | 0.4 | 0.3 | 0.0 | 0.6 |
| 33.9 | A | 0.0 | 0.1 | 0.0 | 0.0 | 0.0 | 0.4 |
| 34.2 | A | 0.5 | 0.2 | 0.0 | 0.1 | 0.1 | 0.2 |
| 35.9 | A | 3.2 | 1.3 | 5.5 | 0.2 | 6.1 | 0.0 |
| 36.3 | A | 0.1 | 0.2 | 0.3 | 0.3 | 0.3 | 0.0 |
| 37.2 | A | 0.2 | 0.7 | 0.5 | 0.1 | 2.5 | 0.1 |
| 37.5 | A | 0.6 | 0.0 | 0.8 | 0.4 | 0.0 | 0.1 |
| 38.0 | A | 3.9 | 0.2 | 3.3 | 0.2 | 1.7 | 0.0 |
| 38.6 | A | 1.2 | 0.1 | 0.9 | 0.3 | 0.1 | 0.3 |
| 39.0 | A | 0.5 | 0.3 | 0.4 | 0.2 | 0.6 | 0.0 |
| 39.6 | A | 0.0 | 0.0 | 0.0 | 0.1 | 0.2 | 0.1 |
| 41.5 | A | 0.0 | 0.0 | 0.0 | 0.0 | 0.0 | 0.0 |
| 42.0 | A | 0.0 | 0.0 | 0.0 | 0.0 | 0.1 | 0.1 |
| 42.9 | A | 0.0 | 0.0 | 0.0 | 0.0 | 0.2 | 0.4 |
| 44.2 | A | 0.0 | 0.0 | 0.1 | 0.0 | 0.2 | 0.0 |
| 45.8 | A | 0.2 | 0.0 | 0.1 | 0.0 | 0.0 | 0.0 |
| 48.3 | A | 0.1 | 0.0 | 0.0 | 0.0 | 0.5 | 0.0 |
| 48.9 | A | 0.4 | 0.0 | 0.1 | 0.0 | 0.4 | 0.4 |
| 51.4 | A | 0.0 | 0.0 | 0.0 | 0.0 | 0.2 | 0.0 |
| 53.5 | A | 70.5 | 0.7 | 28.8 | 0.1 | 21.5 | 0.0 |
| 55.8 | A | 0.1 | 0.0 | 0.0 | 0.2 | 0.0 | 0.5 |
| 56.3 | A | 0.0 | 0.0 | 0.0 | 0.3 | 0.0 | 0.8 |
| 57.6 | A | 1.1 | 0.0 | 0.3 | 0.7 | 0.0 | 0.0 |
| 61.3 | A | 0.0 | 0.0 | 0.0 | 2.8 | 0.0 | 0.0 |
| 62.6 | A | 0.0 | 0.0 | 0.0 | 0.0 | 0.0 | 0.0 |
| 65.4 | A | 7.7 | 0.8 | 2.2 | 0.0 | 11.1 | 0.0 |
| 69.1 | A | 4.4 | 0.5 | 6.9 | 0.3 | 0.1 | 0.1 |
| 69.3 | A | 0.2 | 0.0 | 0.6 | 4.5 | 0.1 | 1.2 |
| 72.2 | A | 0.0 | 0.0 | 0.0 | 0.0 | 1.1 | 0.0 |
| 72.8 | A | 0.0 | 0.1 | 0.1 | 0.0 | 6.9 | 0.0 |
| 74.6 | A | 0.0 | 0.0 | 0.0 | 0.0 | 0.0 | 0.0 |
| 74.8 | A | 0.1 | 0.1 | 0.1 | 0.1 | 6.5 | 0.0 |
| 77.5 | A | 1.0 | 0.0 | 0.0 | 0.0 | 0.5 | 0.0 |
| 78.9 | A | 3.3 | 1.2 | 1.0 | 0.0 | 5.6 | 0.0 |
| 79.1 | A | 0.5 | 0.2 | 0.2 | 0.0 | 0.5 | 0.0 |
| 79.7 | A | 0.2 | 0.0 | 0.0 | 0.3 | 0.3 | 0.3 |
| 79.7 | A | 0.0 | 0.0 | 0.1 | 2.0 | 0.1 | 2.1 |
| 81.3 | A | 0.1 | 0.0 | 0.0 | 0.1 | 0.0 | 0.3 |
| 82.5 | A | 0.0 | 0.0 | 0.1 | 0.1 | 0.0 | 5.4 |
| 83.2 | A | 0.0 | 0.0 | 0.1 | 0.0 | 0.0 | 0.0 |
| 83.6 | A | 0.5 | 0.0 | 2.7 | 0.0 | 0.1 | 0.5 |
| 84.3 | A | 1.9 | 0.0 | 2.3 | 0.1 | 0.0 | 2.3 |
| 85.6 | A | 0.8 | 1.3 | 5.2 | 0.3 | 0.1 | 12.5 |
| 86.0 | A | 0.8 | 2.3 | 10.6 | 0.0 | 0.2 | 0.5 |
| 86.6 | A | 0.2 | 0.1 | 0.7 | 0.1 | 0.1 | 0.1 |
| 87.6 | A | 1.2 | 1.5 | 19.5 | 0.0 | 0.5 | 0.0 |
| 89.7 | A | 0.2 | 0.4 | 6.8 | 0.0 | 0.2 | 1.4 |
| 89.9 | A | 0.0 | 0.0 | 0.0 | 0.4 | 0.0 | 0.1 |
| 91.3 | A | 0.4 | 0.2 | 0.4 | 0.0 | 0.1 | 0.3 |
| 93.8 | A | 1.5 | 2.7 | 17.4 | 0.0 | 0.0 | 9.0 |
| 98.9 | A | 2.9 | 0.3 | 10.8 | 0.0 | 3.2 | 0.0 |
| 99.5 | A | 0.1 | 0.0 | 0.4 | 0.7 | 0.1 | 1.0 |
| 104.4 | A | 0.0 | 0.0 | 0.0 | 0.0 | 0.0 | 0.0 |
| 105.3 | A | 0.1 | 0.1 | 0.0 | 0.0 | 1.2 | 0.0 |
| 106.6 | A | 0.0 | 0.0 | 0.0 | 13.1 | 0.0 | 0.0 |
| 107.1 | A | 0.0 | 0.0 | 0.0 | 4.1 | 1.6 | 0.0 |
| 107.2 | A | 0.1 | 0.0 | 0.1 | 0.6 | 14.1 | 0.0 |
| 108.4 | A | 0.5 | 0.1 | 0.3 | 4.4 | 12.2 | 0.0 |
| 108.8 | A | 0.1 | 0.0 | 0.1 | 0.3 | 73.5 | 0.0 |
| 109.2 | A | 0.1 | 0.0 | 0.0 | 10.8 | 11.2 | 0.0 |
| 109.6 | A | 0.7 | 0.0 | 0.2 | 0.3 | 0.0 | 0.0 |
| 109.9 | A | 0.0 | 0.0 | 0.0 | 0.5 | 0.1 | 0.2 |
| 110.8 | A | 0.0 | 1.4 | 0.2 | 0.0 | 0.7 | 1.4 |
| 111.0 | A | 2.2 | 2.7 | 0.1 | 0.1 | 0.3 | 0.1 |
| 111.2 | A | 3.4 | 4.1 | 0.1 | 0.0 | 0.3 | 0.3 |
| 111.7 | A | 2.9 | 0.0 | 0.7 | 0.0 | 0.0 | 0.9 |
| 112.1 | A | 0.1 | 0.0 | 0.0 | 0.0 | 0.0 | 1.5 |
| 112.9 | A | 0.1 | 0.0 | 0.0 | 0.0 | 0.0 | 0.1 |
| 113.1 | A | 0.7 | 0.1 | 0.1 | 0.0 | 0.0 | 0.0 |
| 114.0 | A | 0.0 | 0.0 | 0.0 | 0.0 | 0.0 | 0.1 |
| 117.2 | A | 0.0 | 0.8 | 1.0 | 0.0 | 1.0 | 0.2 |
| 118.5 | A | 0.1 | 0.0 | 0.0 | 0.0 | 0.0 | 0.1 |
| 119.0 | A | 1.3 | 3.2 | 1.8 | 0.0 | 1.7 | 0.0 |
| 119.2 | A | 0.0 | 0.1 | 0.1 | 0.1 | 0.0 | 0.3 |
| 119.8 | A | 2.0 | 4.0 | 1.1 | 0.0 | 1.0 | 0.0 |
| 125.4 | A | 0.1 | 0.1 | 0.0 | 0.0 | 0.0 | 0.0 |
| 126.0 | A | 0.0 | 0.0 | 0.0 | 0.0 | 0.0 | 0.0 |
| 128.7 | A | 0.0 | 0.1 | 0.2 | 0.0 | 3.9 | 0.0 |
| 132.0 | A | 0.0 | 0.0 | 0.0 | 0.4 | 0.0 | 0.4 |
| 132.8 | A | 10.1 | 1.7 | 1.5 | 0.0 | 0.3 | 0.0 |
| 133.3 | A | 0.5 | 0.1 | 0.1 | 0.0 | 0.0 | 0.0 |
| 135.7 | A | 0.0 | 0.0 | 0.0 | 0.0 | 0.0 | 0.0 |
| 138.6 | A | 0.0 | 0.0 | 0.0 | 0.0 | 0.0 | 0.3 |
| 220.2 | A | 0.7 | 0.2 | 0.8 | 2.1 | 0.1 | 0.1 |
| 220.7 | A | 65.8 | 13.2 | 73.6 | 0.0 | 0.6 | 0.0 |
| 221.6 | A | 0.0 | 0.0 | 0.0 | 1.9 | 0.0 | 0.1 |
| 222.0 | A | 80.9 | 20.2 | 100.0 | 0.0 | 0.8 | 0.0 |
| 225.5 | A | 0.3 | 0.2 | 0.5 | 0.0 | 0.0 | 0.0 |
| 225.7 | A | 14.0 | 11.5 | 27.1 | 0.0 | 0.0 | 0.0 |
| 306.4 | A | 0.1 | 0.0 | 0.1 | 0.0 | 0.1 | 0.0 |
| 308.0 | A | 0.0 | 0.0 | 0.0 | 0.2 | 0.0 | 0.1 |
| 309.1 | A | 1.8 | 1.0 | 0.3 | 0.1 | 12.7 | 0.0 |
| 310.2 | A | 0.0 | 0.0 | 0.0 | 0.3 | 0.1 | 0.1 |
| 311.2 | A | 0.0 | 0.0 | 0.0 | 1.4 | 0.1 | 0.0 |
| 311.9 | A | 0.1 | 0.0 | 0.0 | 3.9 | 0.8 | 0.0 |
| 314.7 | A | 0.0 | 0.0 | 0.0 | 0.0 | 0.2 | 0.0 |
| 315.5 | A | 0.0 | 0.0 | 0.0 | 0.0 | 0.0 | 0.0 |
| 316.1 | A | 0.2 | 0.1 | 0.0 | 0.0 | 0.4 | 0.0 |
| 319.5 | A | 0.0 | 0.1 | 0.0 | 0.0 | 0.0 | 0.0 |
| 320.1 | A | 0.3 | 0.0 | 0.0 | 0.0 | 0.0 | 0.0 |
| 320.3 | A | 0.1 | 0.0 | 0.0 | 0.0 | 0.0 | 0.0 |
| 321.3 | A | 0.6 | 0.6 | 0.0 | 0.0 | 0.1 | 0.0 |
| 321.7 | A | 0.0 | 0.0 | 0.0 | 0.0 | 0.0 | 0.0 |
| 326.7 | A | 0.0 | 0.0 | 0.0 | 0.0 | 0.0 | 0.2 |
| 328.2 | A | 0.0 | 0.0 | 0.0 | 0.0 | 0.0 | 0.2 |
| 329.8 | A | 8.7 | 1.8 | 1.5 | 0.0 | 1.0 | 0.0 |
| 332.9 | A | 17.0 | 2.1 | 3.7 | 0.0 | 3.3 | 0.0 |

The polar modes' values are for transverse waves, and a geometry that makes a longitudinal or an oblique wave would shift them.

The Raman tensors are static ones, which hold for a laser well below the crystal's electronic transitions. On its k-mesh, r²SCAN+rVV10 gives 2.65 eV for both the gap and the smallest direct gap. The r²SCAN run for the field gives a gap of 2.67 eV on its own mesh. The laser's 2.33 eV is 0.32 eV below the smallest calculated gap, where the approach to resonance can already strengthen some lines more than others.

These gaps are only a guide to where absorption starts, since semilocal functionals tend to make gaps too small, a k-mesh can miss the band edges, and excitons are left out. The modes' frequencies and symmetries don't depend on the laser, but the strengths are those of scattering far from resonance, and a spectrum measured with this laser may have different ones.

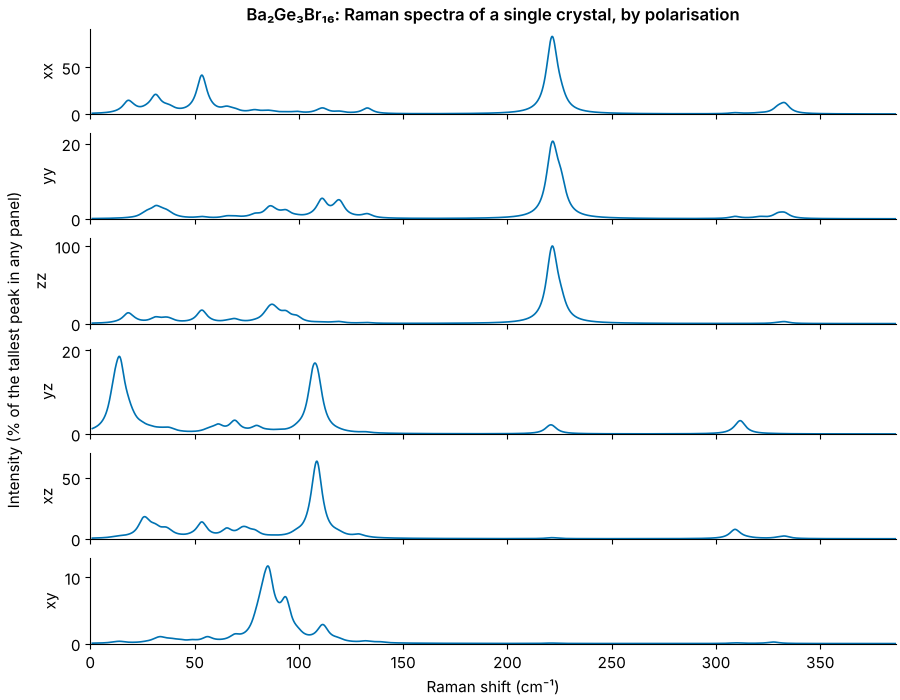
The Raman spectra of a single crystal of polymorph S1 of Ba2Ge3Br16 at 532 nm and 300 K, with resonance left out. Each panel's two letters are the Cartesian axes along which the incoming and the scattered light are polarised, and each has its own scale. Lines are drawn 6 cm⁻¹ wide.
